# Inelastic neutron scattering: GdTlSnS4, polymorph S1

The nominal charges in GdTlSnS4 are Gd +3, Tl +1, Sn +4 and S -2.

The phonons here are calculated in the learned interatomic potential that was used for the structure search.

A neutron that creates a phonon loses that phonon's energy, so the scattering at each momentum transfer Q maps the spectrum. For one mode of angular frequency ω and eigenvector e, the strength is |Σ b·exp(−Q·U·Q/2)·(Q·e)/√m|²·(n + 1)·ħ/(2ω). Σ runs over the primitive cell's N atoms, b is the natural element's coherent scattering length in pymatgen's table, U the atom's mean square displacement, m its mass and n the mode's occupation. The dynamical matrix is taken at Q with the atoms' positions in its phases, so e already holds the phase factor through which the atoms interfere. S(Q, E) is the sum of the strengths in an energy bin, averaged over the directions of Q, and divided by N and by the bin's width. Modes under 0.1 THz are left out.

## Polymorph S1

The phonons are the learned potential's, from a supercell of 1848 atoms. In each of 40 shells of Q, 0.25 1/Å thick, 100 vectors were drawn at random. The table gives S(Q, E) in thousandths of fm² per meV and atom, averaged over ranges of Q in 1/Å. Empty rows are skipped. Below the optical modes the scattering comes from few of the vectors, and is the least sure. Warming fills the low modes, but its thermal factor also weakens every one-phonon line, so the warm spectrum can lie under the cold one at high energies.

| Energy (meV) | 20 K, Q 0 to 2 | 20 K, Q 2 to 4 | 20 K, Q 4 to 6 | 20 K, Q 6 to 8 | 20 K, Q 8 to 10 | 300 K, Q 2 to 10 |
| --- | --- | --- | --- | --- | --- | --- |
| 0.0 to 1.3 | 0.1 | 4.9 | 11.4 | 19.1 | 45.9 | 109.7 |
| 1.3 to 2.5 | 2.5 | 20.8 | 41.9 | 76.5 | 114.2 | 239.8 |
| 2.5 to 3.8 | 7.3 | 66.9 | 161.9 | 294.3 | 438.3 | 551.3 |
| 3.8 to 5.0 | 8.4 | 66.8 | 167.3 | 304.5 | 474.7 | 491.7 |
| 5.0 to 6.3 | 6.9 | 54.0 | 142.1 | 257.6 | 398.2 | 381.6 |
| 6.3 to 7.5 | 2.3 | 19.5 | 48.7 | 93.2 | 132.0 | 132.7 |
| 7.5 to 8.8 | 1.2 | 12.6 | 29.4 | 54.8 | 87.8 | 102.6 |
| 8.8 to 10.0 | 2.2 | 21.0 | 51.4 | 92.9 | 154.3 | 156.2 |
| 10.0 to 11.3 | 2.6 | 25.9 | 71.4 | 123.5 | 184.9 | 181.2 |
| 11.3 to 12.5 | 1.7 | 18.0 | 45.2 | 85.3 | 134.7 | 129.9 |
| 12.5 to 13.8 | 0.9 | 10.0 | 26.2 | 46.3 | 73.4 | 64.8 |
| 13.8 to 15.0 | 1.3 | 9.8 | 24.5 | 44.2 | 66.7 | 49.5 |
| 15.0 to 16.3 | 1.0 | 8.2 | 20.0 | 36.2 | 61.3 | 43.6 |
| 16.3 to 17.5 | 1.2 | 9.7 | 26.2 | 46.0 | 68.7 | 48.0 |
| 17.5 to 18.8 | 0.5 | 4.2 | 10.5 | 19.7 | 29.7 | 18.9 |
| 18.8 to 20.0 | 0.8 | 7.2 | 16.9 | 30.4 | 45.4 | 30.5 |
| 20.0 to 21.3 | 0.6 | 4.6 | 11.4 | 21.3 | 31.6 | 19.8 |
| 21.3 to 22.5 | 0.4 | 2.9 | 7.8 | 13.4 | 20.7 | 11.6 |
| 22.5 to 23.8 | 0.4 | 2.5 | 6.7 | 12.2 | 18.5 | 10.1 |
| 23.8 to 25.1 | 0.2 | 1.2 | 3.9 | 5.5 | 8.8 | 5.3 |
| 25.1 to 26.3 | 0.7 | 4.6 | 11.8 | 21.7 | 31.9 | 19.3 |
| 26.3 to 27.6 | 0.7 | 4.6 | 12.0 | 21.3 | 31.4 | 18.9 |
| 27.6 to 28.8 | 0.6 | 3.0 | 7.6 | 15.8 | 22.8 | 13.1 |
| 28.8 to 30.1 | 0.5 | 3.4 | 8.5 | 15.8 | 23.4 | 13.6 |
| 30.1 to 31.3 | 0.7 | 3.8 | 10.5 | 18.9 | 29.7 | 16.5 |
| 31.3 to 32.6 | 0.6 | 3.3 | 8.3 | 15.4 | 25.9 | 13.5 |
| 32.6 to 33.8 | 0.5 | 2.7 | 7.1 | 13.0 | 18.9 | 10.6 |
| 33.8 to 35.1 | 0.6 | 2.8 | 7.1 | 14.4 | 21.2 | 11.2 |
| 35.1 to 36.3 | 0.5 | 2.3 | 6.7 | 12.0 | 18.8 | 9.6 |
| 36.3 to 37.6 | 0.5 | 2.6 | 7.3 | 13.6 | 21.8 | 10.8 |
| 37.6 to 38.8 | 0.5 | 2.2 | 6.1 | 11.7 | 18.7 | 8.3 |
| 38.8 to 40.1 | 0.5 | 2.6 | 8.0 | 14.8 | 21.1 | 9.3 |
| 40.1 to 41.3 | 0.7 | 3.0 | 8.1 | 16.2 | 23.7 | 11.0 |
| 41.3 to 42.6 | 0.6 | 2.6 | 6.7 | 13.1 | 19.5 | 8.1 |
| 42.6 to 43.8 | 0.0 | 0.2 | 0.7 | 1.2 | 1.6 | 0.6 |
| 43.8 to 45.1 | 0.3 | 1.3 | 4.0 | 7.3 | 10.7 | 3.2 |
| 45.1 to 46.4 | 0.2 | 1.0 | 2.9 | 5.5 | 6.8 | 2.8 |
| 46.4 to 47.6 | 0.2 | 0.8 | 2.4 | 5.3 | 7.8 | 3.0 |
| 47.6 to 48.9 | 0.1 | 0.4 | 1.1 | 2.1 | 3.1 | 1.2 |

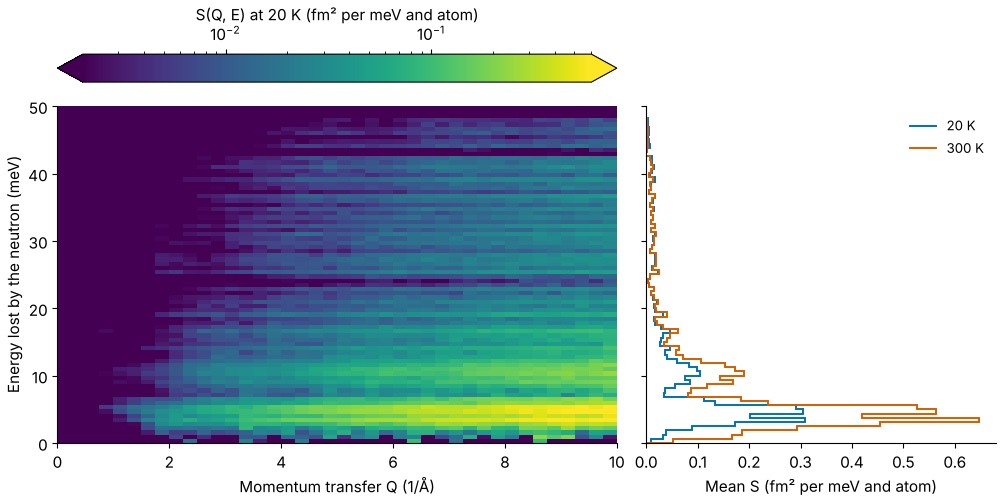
The coherent one-phonon scattering by a powder of S1 at 20 K (left, on a logarithmic scale), and its mean over Q from 2 to 10 1/Å at two temperatures (right). The speckle comes from sampling 100 vectors in each shell of Q.

These are the peaks of the mean spectrum at 20 K. A peak is a bin, 0.63 meV wide, that stands over three combined standard errors above the dip between it and any higher one. The search starts after the first bin that lies wholly above 0.1 THz, and at most the ten highest are listed.

| Energy (meV) | THz | S (fm² per meV and atom) | Standard error of S over ten batches of directions |
| --- | --- | --- | --- |
| 3.4 | 0.83 | 0.3080 | ±0.0062 |
| 4.7 | 1.14 | 0.3051 | ±0.0032 |
| 9.1 | 2.20 | 0.0852 | ±0.0018 |
| 10.3 | 2.50 | 0.1047 | ±0.0024 |
| 14.1 | 3.41 | 0.0468 | ±0.0005 |
| 16.6 | 4.01 | 0.0464 | ±0.0009 |
| 19.1 | 4.62 | 0.0324 | ±0.0006 |
| 21.0 | 5.07 | 0.0202 | ±0.0005 |
| 25.4 | 6.13 | 0.0232 | ±0.0003 |
| 31.0 | 7.50 | 0.0179 | ±0.0005 |

## Limits

As a test, six supercells were drawn from the harmonic phonons' own distribution of displacements, with zero-point motion. This is the rms force that the harmonic constants miss in them, as a share of the whole, at the first of 100, 300 and 600 K where it passes 40%. The test's supercell is smaller than the phonons', and has harmonic constants of its own. A large share need not shift an element's mean frequency much.

| T (K) | All atoms of S1 | S | Sn | Gd | Tl |
| --- | --- | --- | --- | --- | --- |
| 300 | 24% | 22% | 26% | 21% | 43% |

The bars cover the sampling alone. Incoherent scattering, absorption, scattering by several phonons and the modes' widths are left out, as is which Q and E an instrument can reach. For Tl in S1 43% of the rms force isn't harmonic at 300 K, so that element's motion is rough from there. No separate long-range electric term is added to the phonons, so the splitting of longitudinal from transverse optical modes is missing at Γ and rough near it. Neutrons are strongly absorbed by natural Gd, and that absorption is left out. The potential has no spins, and magnetic scattering is left out. The scattering length of Gd is complex and depends on energy, and one real number is used for it.


Relaxed in the learned potential, S1 has the same structure as S2 and S16, with no atom over 0.01 Å from its counterpart. So these
  values are that one structure's, and can't tell those polymorphs apart.